# Compression and biaxial strain: BaTi12Zn4, polymorph F1

BaTi12Zn4 is treated as an alloy, with no charges.

## Compression and biaxial strain of BaTi12Zn4, polymorph F1

The elastic constants hold for small strains. These calculations go further, to see how the crystal stiffens under pressure, which of its bonds give way, and what it would cost to hold it to a substrate.

The values are for this polymorph's structure F1-64.

### The set-up

The settings and the unstrained structure are those of the elastic constants: VASP with plane waves up to 600 eV and r²SCAN+rVV10, in a cell of 34 atoms with a 10×10×1 k-mesh. In this calculation the cell at rest has no gap, so every cell's levels are filled by linear tetrahedra, whether or not its distortion opens one. There is no spin polarisation or spin–orbit coupling. Normal stresses first have the finite basis's offset taken off, which the strained cells put at 1.107 GPa, with tension positive, times the unstrained volume over the cell's own. The unstrained cell keeps a stress of -0.006 -0.008 -0.020 0.000 0.000 0.000 GPa, with tension positive and in the order xx, yy, zz, yz, xz, xy. All pressures, stresses and energies here are counted from the unstrained cell's. A relaxation starts from a guess in the open learned potential PET-OMat, as far as that stays near the start, and DFT takes it to forces under 10 meV/Å, or 20 after eight points. One that doesn't get there may end by repeating its best geometry. For each point the listings have VASP's last cycle, its energy in eV and its stress, and then the largest force. The stress is in kbar, in the order xx, yy, zz, xy, yz, zx, and is positive in compression, so a tenth of the mean of the first three is a pressure in GPa. The unstrained cell's last point was:

```
DAV:   7    -0.482215403241E+03    0.98682E-06   -0.63287E-06 21570   0.217E-02
   1 F= -.48221540E+03 E0= -.48221540E+03  d E =0.000000E+00
  in kB     -11.01550   -10.99433   -10.86981     0.00000     0.00000     0.00000
```

### Under pressure

At each pressure the cell and the atoms relax to the least enthalpy, E + PV. The cell keeps its atoms and whatever symmetry it has, so a transition that needs a larger or less symmetric one would not show. Space groups are those found within 0.01 Å.

At a target of 1.00 GPa the points were:

```
point 1
DAV:  40    -0.482127541606E+03   -0.11773E-05   -0.11701E-05 21375   0.558E-03
   1 F= -.48212754E+03 E0= -.48212754E+03  d E =0.000000E+00
  in kB      -1.40062    -1.51272    -0.25708     0.00000     0.00000     0.01550
  largest force 199.2 meV/Å
point 2
DAV:  17    -0.482147620775E+03   -0.14535E-05   -0.63285E-06 21870   0.162E-02
   1 F= -.48214762E+03 E0= -.48214762E+03  d E =0.000000E+00
  in kB      -0.82751    -0.78387    -1.54518    -0.00000    -0.02618    -0.00000
  largest force 101.6 meV/Å
point 3
DAV:  18    -0.482175822669E+03   -0.16603E-05   -0.13260E-05 23175   0.184E-02
   1 F= -.48217582E+03 E0= -.48217582E+03  d E =0.000000E+00
  in kB      -1.45095    -1.31444    -0.47782    -0.00000    -0.02337     0.00000
  largest force 56.3 meV/Å
point 4
DAV:  13    -0.482177887642E+03    0.27516E-06   -0.10343E-05 23865   0.219E-02
   1 F= -.48217789E+03 E0= -.48217789E+03  d E =0.000000E+00
  in kB      -1.05624    -1.10323    -1.51755    -0.00000    -0.02190    -0.00000
  largest force 9.6 meV/Å
point 5
DAV:  15    -0.482179391996E+03    0.19994E-06   -0.50293E-06 22650   0.238E-02
   1 F= -.48217939E+03 E0= -.48217939E+03  d E =0.000000E+00
  in kB      -1.26930    -1.20169    -1.22570    -0.00000    -0.01992     0.00000
  largest force 5.0 meV/Å
point 6
DAV:  20    -0.482185559232E+03   -0.84532E-06   -0.74151E-06 21930   0.137E-02
   1 F= -.48218556E+03 E0= -.48218556E+03  d E =0.000000E+00
  in kB      -1.49817    -1.27458    -0.16989    -0.00000    -0.00685     0.00000
  largest force 69.6 meV/Å
point 7
DAV:  19    -0.482181786001E+03    0.15047E-07   -0.13109E-05 23070   0.176E-02
   1 F= -.48218179E+03 E0= -.48218179E+03  d E =0.000000E+00
  in kB      -1.15818    -1.14635    -0.84077    -0.00000    -0.01672     0.00000
  largest force 6.6 meV/Å
```

The last point's cell, positions and forces are:

```
  volume of cell :      627.44
      direct lattice vectors                 reciprocal lattice vectors
    -4.042728407  0.000000000  0.000000003    -0.247357700  0.000000000 -0.013021946
     0.000000000  4.042097116  0.000000000    -0.000000000  0.247396332 -0.013021946
     2.021364178 -2.021048558-38.396718754    -0.000000000  0.000000000 -0.026043892

 POSITION                                       TOTAL-FORCE (eV/Angst)
 -----------------------------------------------------------------------------------
     -2.02136      2.02105      0.00000        -0.000000      0.000000      0.000000
     -2.02136      0.00000     -5.92937        -0.000000      0.000011     -0.000464
     -2.02136     -0.00000    -13.74894         0.000000      0.000353      0.000815
     -0.00000      0.00000    -26.63091         0.000000      0.001312      0.003925
     -0.00000      2.02105    -28.70059         0.000000      0.000321      0.003424
     -0.00000      2.02105    -32.46735         0.000000     -0.000011      0.000464
     -0.00000     -0.00000    -34.45064         0.000000      0.000329      0.003215
     -2.02136     -0.00000     -9.69613        -0.000000     -0.000321     -0.003424
     -2.02136      2.02105     -3.94608        -0.000000     -0.000329     -0.003215
     -2.02136      2.02105    -11.76581        -0.000000     -0.001312     -0.003925
     -0.00000      2.02105    -24.64778        -0.000000     -0.000353     -0.000815
     -2.02136     -0.00000    -36.50339         0.000000     -0.001063      0.000936
      0.00000      0.00000      0.00000        -0.000000      0.000000      0.000000
     -0.00000      2.02105     -5.90974        -0.000000      0.000250     -0.000502
     -0.00000      2.02105    -13.75488        -0.000000      0.000612     -0.001054
     -2.02136      2.02105    -26.65027         0.000000     -0.000834      0.003764
     -2.02136      0.00000    -28.69862         0.000000      0.000117      0.004007
     -2.02136     -0.00000    -32.48698         0.000000     -0.000250      0.000502
     -2.02136      2.02105    -34.44855         0.000000     -0.000533      0.003793
     -0.00000      2.02105     -1.89332        -0.000000      0.001063     -0.000936
     -0.00000      2.02105     -9.69810        -0.000000     -0.000117     -0.004007
     -0.00000     -0.00000     -3.94817        -0.000000      0.000533     -0.003793
     -0.00000      0.00000    -11.74645        -0.000000      0.000834     -0.003764
     -2.02136      0.00000    -24.64184         0.000000     -0.000612      0.001054
     -0.00000     -0.00000    -30.57967        -0.000000     -0.000886     -0.003560
     -0.00000      2.02105    -36.43201        -0.000000     -0.001109     -0.001625
     -2.02136      2.02105     -7.81705         0.000000      0.000886      0.003560
     -2.02136      0.00000     -1.96471         0.000000      0.001109      0.001625
     -2.02136      2.02105    -30.58125        -0.000000     -0.000715     -0.004088
     -0.00000      0.00000     -7.81546         0.000000      0.000715      0.004088
     -0.00000     -0.00000    -15.59049         0.000000     -0.000344      0.002840
     -2.02136      2.02105    -22.80623        -0.000000      0.000344     -0.002840
     -2.02136      2.02105    -17.33202         0.000000      0.001002      0.006547
     -0.00000     -0.00000    -21.06470        -0.000000     -0.001002     -0.006547
 -----------------------------------------------------------------------------------
    total drift:                               -0.000000      0.000000     -0.000000
```

At a target of 3.00 GPa the points were:

```
point 1
DAV:  29    -0.481901445796E+03   -0.11440E-05   -0.11038E-05 20715   0.686E-03
   1 F= -.48190145E+03 E0= -.48190145E+03  d E =0.000000E+00
  in kB      18.46974    18.21074    20.15396    -0.00000    -0.00000     0.02867
  largest force 236.7 meV/Å
point 2
DAV:  17    -0.481890642119E+03   -0.11091E-05   -0.12993E-05 23250   0.184E-02
   1 F= -.48189064E+03 E0= -.48189064E+03  d E =0.000000E+00
  in kB      18.22409    18.38150    17.14391     0.00000    -0.00648     0.00000
  largest force 41.8 meV/Å
point 3
DAV:  18    -0.481856315862E+03    0.66277E-07   -0.12273E-05 23760   0.214E-02
   1 F= -.48185632E+03 E0= -.48185632E+03  d E =0.000000E+00
  in kB      17.82748    17.48396    17.52652     0.00000     0.02205     0.00000
  largest force 84.4 meV/Å
point 4
DAV:  20    -0.481770888457E+03   -0.13465E-05   -0.11386E-05 22635   0.143E-02
   1 F= -.48177089E+03 E0= -.48177089E+03  d E =0.000000E+00
  in kB      18.01969    18.98114    18.19478     0.00000     0.00000     0.00000
  largest force 146.8 meV/Å
point 5
DAV:  19    -0.481832829256E+03   -0.83539E-06   -0.77998E-06 22350   0.146E-02
   1 F= -.48183283E+03 E0= -.48183283E+03  d E =0.000000E+00
  in kB      17.89350    18.06728    17.80162     0.00000     0.00400     0.00000
  largest force 24.2 meV/Å
point 6
DAV:  18    -0.481792867032E+03    0.11494E-06   -0.85970E-06 22380   0.217E-02
   1 F= -.48179287E+03 E0= -.48179287E+03  d E =0.000000E+00
  in kB      18.54710    18.10342    18.81453    -0.00000    -0.00000     0.01571
  largest force 17.1 meV/Å
point 7
DAV:  13    -0.481800859586E+03   -0.12093E-05   -0.13104E-05 24705   0.243E-02
   1 F= -.48180086E+03 E0= -.48180086E+03  d E =0.000000E+00
  in kB      18.07164    18.25033    18.11315     0.00000     0.00743     0.00000
  largest force 7.2 meV/Å
point 8
DAV:  15    -0.481795259889E+03    0.80523E-07   -0.10965E-05 29865   0.259E-02
   1 F= -.48179526E+03 E0= -.48179526E+03  d E =0.000000E+00
  in kB      17.67619    18.37937    17.60924     0.00000     0.00000     0.00000
  largest force 10.7 meV/Å
point 9
DAV:  13    -0.481793356137E+03    0.48897E-06   -0.93178E-06 23040   0.201E-02
   1 F= -.48179336E+03 E0= -.48179336E+03  d E =0.000000E+00
  in kB      18.10100    18.01386    18.25607     0.00000     0.00444     0.00000
  largest force 4.2 meV/Å
```

The last point's cell, positions and forces are:

```
  volume of cell :      595.90
      direct lattice vectors                 reciprocal lattice vectors
    -4.007297660  0.000000000 -0.000000000    -0.249544727  0.000000000 -0.013472173
    -0.000000000  4.006727717  0.000000003     0.000000000  0.249580224 -0.013472173
     2.003648830 -2.003363834-37.113536757     0.000000000  0.000000000 -0.026944347

 POSITION                                       TOTAL-FORCE (eV/Angst)
 -----------------------------------------------------------------------------------
     -2.00365      2.00336      0.00000         0.000000     -0.000000     -0.000000
     -2.00365      0.00000     -5.93582         0.000000      0.000503     -0.003338
     -2.00365      0.00000    -13.76307         0.000000     -0.000120     -0.002354
     -0.00000      0.00000    -25.32867         0.000000     -0.000641      0.002568
     -0.00000      2.00336    -27.40460        -0.000000      0.000571      0.003488
      0.00000      2.00336    -31.17772         0.000000     -0.000503      0.003338
      0.00000      0.00000    -33.17222         0.000000     -0.000613      0.003424
     -2.00365      0.00000     -9.70894         0.000000     -0.000571     -0.003488
     -2.00365      2.00336     -3.94132        -0.000000      0.000613     -0.003424
     -2.00365      2.00336    -11.78487        -0.000000      0.000641     -0.002568
     -0.00000      2.00336    -23.35046        -0.000000      0.000120      0.002354
     -2.00365      0.00000    -35.21778         0.000000      0.000406      0.001352
      0.00000      0.00000      0.00000         0.000000     -0.000000     -0.000000
     -0.00000      2.00336     -5.91988         0.000000      0.000239     -0.002691
     -0.00000      2.00336    -13.77046         0.000000      0.001599     -0.002855
     -2.00365      2.00336    -25.35937        -0.000000      0.000768      0.003425
     -2.00365      0.00000    -27.40245        -0.000000      0.000070      0.004224
     -2.00365      0.00000    -31.19366         0.000000     -0.000239      0.002691
     -2.00365      2.00336    -33.17010        -0.000000      0.001103      0.002792
     -0.00000      2.00336     -1.89576         0.000000     -0.000406     -0.001352
     -0.00000      2.00336     -9.71109        -0.000000     -0.000070     -0.004224
     -0.00000      0.00000     -3.94344        -0.000000     -0.001103     -0.002792
     -0.00000      0.00000    -11.75417        -0.000000     -0.000768     -0.003425
     -2.00365      0.00000    -23.34308         0.000000     -0.001599      0.002855
     -0.00000      0.00000    -29.28605         0.000000      0.000753      0.001345
      0.00000      2.00336    -35.15187        -0.000000      0.001121      0.000079
     -2.00365      2.00336     -7.82749        -0.000000     -0.000753     -0.001345
     -2.00365      0.00000     -1.96166         0.000000     -0.001121     -0.000079
     -2.00365      2.00336    -29.28632        -0.000000      0.000234      0.001454
      0.00000      0.00000     -7.82721         0.000000     -0.000234     -0.001454
     -0.00000      0.00000    -15.64826         0.000000      0.000447     -0.000405
     -2.00365      2.00336    -21.46527         0.000000     -0.000447      0.000405
     -2.00365      2.00336    -17.17327        -0.000000     -0.002590      0.000389
      0.00000      0.00000    -19.94027         0.000000      0.002590     -0.000389
 -----------------------------------------------------------------------------------
    total drift:                               -0.000000      0.000000      0.000000
```

At a target of 5.00 GPa the points were:

```
point 1
DAV:  28    -0.481573337771E+03   -0.14420E-05   -0.13277E-05 20970   0.708E-03
   1 F= -.48157334E+03 E0= -.48157334E+03  d E =0.000000E+00
  in kB      40.85057    39.91549    40.04493     0.00000     0.00000     0.01724
  largest force 282.5 meV/Å
point 2
DAV:  19    -0.481562889630E+03   -0.34805E-06   -0.12297E-05 23085   0.173E-02
   1 F= -.48156289E+03 E0= -.48156289E+03  d E =0.000000E+00
  in kB      37.60882    38.55276    37.26979     0.00000     0.00000    -0.00000
  largest force 42.3 meV/Å
point 3
DAV:  20    -0.481476188460E+03   -0.15429E-05   -0.13291E-05 23010   0.162E-02
   1 F= -.48147619E+03 E0= -.48147619E+03  d E =0.000000E+00
  in kB      38.64799    38.06612    36.64013     0.00000     0.00000    -0.00000
  largest force 135.1 meV/Å
point 4
DAV:  20    -0.481371586336E+03   -0.15062E-05   -0.13765E-05 23010   0.168E-02
   1 F= -.48137159E+03 E0= -.48137159E+03  d E =0.000000E+00
  in kB      39.08392    37.84925    39.12054     0.00000     0.00000     0.00000
  largest force 209.4 meV/Å
point 5
DAV:  28    -0.481371587509E+03   -0.12510E-05   -0.13152E-05 21060   0.858E-03
   1 F= -.48137159E+03 E0= -.48137159E+03  d E =0.000000E+00
  in kB      39.17031    37.94721    39.18244    -0.00000    -0.00000     0.00000
  largest force 208.6 meV/Å
point 6
DAV:  18    -0.481357345065E+03   -0.59640E-06   -0.84430E-06 22530   0.186E-02
   1 F= -.48135735E+03 E0= -.48135735E+03  d E =0.000000E+00
  in kB      38.01930    38.63932    37.93112    -0.00000    -0.07417    -0.00000
  largest force 21.5 meV/Å
point 7
DAV:  16    -0.481385771729E+03   -0.10411E-05   -0.49517E-06 22110   0.170E-02
   1 F= -.48138577E+03 E0= -.48138577E+03  d E =0.000000E+00
  in kB      37.57858    37.38770    37.76091    -0.00000    -0.00000     0.05903
  largest force 8.0 meV/Å
point 8
DAV:  12    -0.481382213481E+03    0.17715E-06   -0.55591E-06 22410   0.224E-02
   1 F= -.48138221E+03 E0= -.48138221E+03  d E =0.000000E+00
  in kB      37.69505    37.81682    37.91910    -0.00000    -0.08661     0.00000
  largest force 10.2 meV/Å
point 9
DAV:  11    -0.481380548572E+03   -0.93365E-07   -0.16782E-05 33315   0.359E-02
   1 F= -.48138055E+03 E0= -.48138055E+03  d E =0.000000E+00
  in kB      37.75158    37.75337    37.93185    -0.00000    -0.00000     0.06075
  largest force 5.7 meV/Å
```

The last point's cell, positions and forces are:

```
  volume of cell :      577.86
      direct lattice vectors                 reciprocal lattice vectors
    -3.984674348  0.000000000  0.000000003    -0.250961537  0.000000000 -0.013739203
    -0.000000000  3.984922787  0.000000003    -0.000000000  0.250945891 -0.013739203
     1.992337149 -1.992461369-36.392211530    -0.000000000  0.000000000 -0.027478407

 POSITION                                       TOTAL-FORCE (eV/Angst)
 -----------------------------------------------------------------------------------
     -1.99234      1.99246      0.00000         0.000000     -0.000000      0.000000
     -1.99234      0.00000     -5.91195        -0.000664     -0.000000      0.005256
     -1.99234      0.00000    -13.70863        -0.001122     -0.000000      0.002789
     -0.00000      0.00000    -24.65793        -0.002122      0.000000     -0.001757
     -0.00000      1.99246    -26.72483        -0.002042      0.000000     -0.004428
     -0.00000      1.99246    -30.48026         0.000664      0.000000     -0.005256
     -0.00000      0.00000    -32.47358        -0.000822      0.000000     -0.005237
     -1.99234      0.00000     -9.66738         0.002042     -0.000000      0.004428
     -1.99234      1.99246     -3.91863         0.000822     -0.000000      0.005237
     -1.99234      1.99246    -11.73428         0.002122     -0.000000      0.001757
     -0.00000      1.99246    -22.68358         0.001122      0.000000     -0.002789
     -1.99234      0.00000    -34.50387         0.001048      0.000000     -0.002051
      0.00000      0.00000      0.00000         0.000000     -0.000000      0.000000
     -0.00000      1.99246     -5.89736        -0.000460     -0.000000      0.005214
     -0.00000      1.99246    -13.71363         0.000093     -0.000000      0.003533
     -1.99234      1.99246    -24.69793         0.003330      0.000000     -0.003052
     -1.99234      0.00000    -26.72143         0.000020      0.000000     -0.004824
     -1.99234      0.00000    -30.49485         0.000460      0.000000     -0.005214
     -1.99234      1.99246    -32.47148         0.000486      0.000000     -0.004858
     -0.00000      1.99246     -1.88834        -0.001048     -0.000000      0.002051
     -0.00000      1.99246     -9.67079        -0.000020     -0.000000      0.004824
     -0.00000      0.00000     -3.92073        -0.000486     -0.000000      0.004858
     -0.00000      0.00000    -11.69429        -0.003330     -0.000000      0.003052
     -1.99234      0.00000    -22.67858        -0.000093      0.000000     -0.003533
     -0.00000      0.00000    -28.59950         0.002931      0.000000     -0.000096
     -0.00000      1.99246    -34.43944        -0.001021      0.000000     -0.000156
     -1.99234      1.99246     -7.79271        -0.002931     -0.000000      0.000096
     -1.99234      0.00000     -1.95277         0.001021     -0.000000      0.000156
     -1.99234      1.99246    -28.60094         0.001202      0.000000     -0.000226
     -0.00000      0.00000     -7.79127        -0.001202     -0.000000      0.000226
     -0.00000      0.00000    -15.54682         0.005627     -0.000000      0.000668
     -1.99234      1.99246    -20.84539        -0.005627      0.000000     -0.000668
     -1.99234      1.99246    -17.06186        -0.005473      0.000000     -0.001238
     -0.00000      0.00000    -19.33036         0.005473     -0.000000      0.001238
 -----------------------------------------------------------------------------------
    total drift:                               -0.000000      0.000000     -0.001962
```

Together, the points are:

| pressure (GPa) | volume (Å³/atom) | energy (meV/atom) | a, b, c (Å) | space group | Ba–Zn (Å) | Ti–Ti (Å) | Ti–Zn (Å) | Zn–Zn (Å) |
| --- | --- | --- | --- | --- | --- | --- | --- | --- |
| 0.000 | 18.768 | 0.00 | 4.0622, 4.0622, 77.3414 | Immm | 3.3787 | 2.8594 | 2.7957 | 2.8724 |
| 1.010 | 18.454 | 0.99 | 4.0427, 4.0421, 76.7934 | Immm | 3.3472 | 2.8498 | 2.7884 | 2.8584 |
| 2.987 | 17.526 | 12.41 | 4.0073, 4.0067, 74.2271 | Immm | 3.2177 | 2.8335 | 2.7780 | 2.8334 |
| 4.993 | 16.996 | 24.55 | 3.9847, 3.9849, 72.7844 | Immm | 3.1992 | 2.8196 | 2.7601 | 2.8177 |

By 1.01 GPa the crystal's lengths have changed by -0.56% on average, and its mean bond lengths by -0.93% for Ba–Zn, -0.34% for Ti–Ti, -0.26% for Ti–Zn and -0.49% for Zn–Zn. The columns of bonds follow the same pairs of atoms at every pressure, those that at rest are within 1.2 times an atom's nearest distance and under 1 Å longer than the sum of the covalent radii.

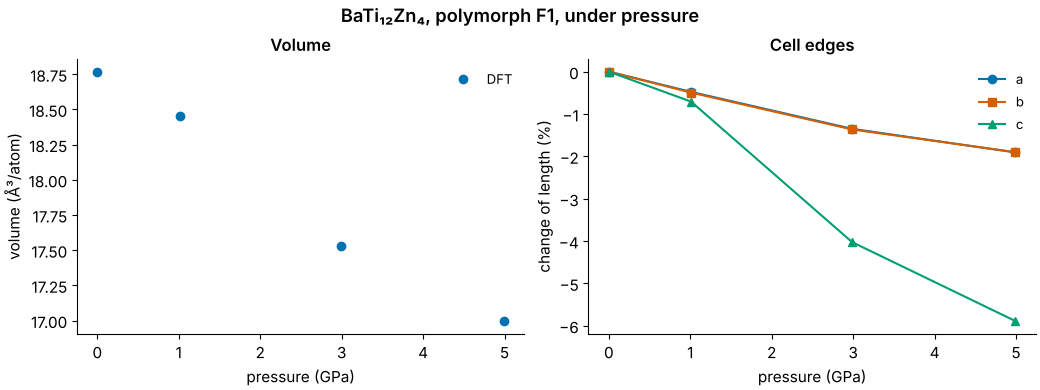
The volume of polymorph F1 against pressure (left), and the change in its cell's edges (right). That is the conventional Immm cell of these runs, whose a, b and c at rest are 4.06, 4.06 and 77.34 Å. At 4.99 GPa the volume is 9.4% smaller than at rest.

### As a strained film

The (0 0 1) planes are the lattice's most widely spaced, with the normal (0.00, 0.00, 1.00), and are the one orientation tried for a film. That plane is stretched or squeezed equally in all directions, as a substrate would hold it, with a positive misfit for a stretch, while the atoms, the thickness and the tilt of the cell's third axis relax. The cell is bulk crystal, with no surface or interface.

At a misfit of -2.0% the points were:

```
point 1
DAV:  40    -0.482061776386E+03   -0.34910E-06   -0.92490E-06 20250   0.480E-03
   1 F= -.48206178E+03 E0= -.48206178E+03  d E =0.000000E+00
  in kB       3.36870     3.29858   -15.37234     0.00000     0.00000    -0.00000
  largest force 180.1 meV/Å
point 2
DAV:  16    -0.482077237358E+03   -0.71363E-06   -0.12512E-05 24675   0.204E-02
   1 F= -.48207724E+03 E0= -.48207724E+03  d E =0.000000E+00
  in kB       6.28252     6.25720    -9.62122    -0.00000     0.00000    -0.00000
  largest force 22.5 meV/Å
point 3
DAV:  16    -0.482078487901E+03   -0.11591E-05   -0.44822E-06 21660   0.162E-02
   1 F= -.48207849E+03 E0= -.48207849E+03  d E =0.000000E+00
  in kB       5.91973     5.89219   -10.73696     0.00000     0.00000    -0.00000
  largest force 14.8 meV/Å
point 4
DAV:  21    -0.482063550933E+03   -0.69289E-06   -0.72891E-06 21765   0.143E-02
   1 F= -.48206355E+03 E0= -.48206355E+03  d E =0.000000E+00
  in kB       4.28529     4.30228   -14.86532     0.00000     0.00000    -0.00000
  largest force 111.9 meV/Å
point 5
DAV:  19    -0.482079155620E+03   -0.35465E-06   -0.13729E-05 24600   0.192E-02
   1 F= -.48207916E+03 E0= -.48207916E+03  d E =0.000000E+00
  in kB       5.58140     5.56907   -11.64853    -0.00000     0.00000    -0.00000
  largest force 16.4 meV/Å
point 6
DAV:  12    -0.482079272674E+03   -0.31448E-06   -0.50633E-06 21240   0.202E-02
   1 F= -.48207927E+03 E0= -.48207927E+03  d E =0.000000E+00
  in kB       5.66558     5.65387   -11.54199    -0.00000     0.00000    -0.00000
  largest force 10.4 meV/Å
point 7
DAV:  12    -0.482079250460E+03    0.52653E-06   -0.10550E-05 26010   0.229E-02
   1 F= -.48207925E+03 E0= -.48207925E+03  d E =0.000000E+00
  in kB       5.78043     5.75730   -11.33522     0.00000     0.00000    -0.00000
  largest force 9.9 meV/Å
point 8
DAV:  13    -0.482079210700E+03   -0.77620E-07   -0.39450E-06 20475   0.168E-02
   1 F= -.48207921E+03 E0= -.48207921E+03  d E =0.000000E+00
  in kB       5.99484     5.95280   -10.85934    -0.00000     0.00000    -0.00000
  largest force 14.1 meV/Å
point 9
DAV:  10    -0.482079238781E+03    0.12949E-05   -0.11954E-05 26385   0.276E-02
   1 F= -.48207924E+03 E0= -.48207924E+03  d E =0.000000E+00
  in kB       5.94663     5.93390   -10.94420    -0.00000     0.00000    -0.00000
  largest force 2.6 meV/Å
```

The last point's cell, positions and forces are:

```
  volume of cell :      627.57
      direct lattice vectors                 reciprocal lattice vectors
    -3.980934100  0.000000000  0.000000003    -0.251197326  0.000000000 -0.012626452
     0.000000000  3.980957200 -0.000000000    -0.000000000  0.251195868 -0.012626452
     1.990467025 -1.990478600-39.599406920    -0.000000000  0.000000000 -0.025252903

 POSITION                                       TOTAL-FORCE (eV/Angst)
 -----------------------------------------------------------------------------------
     -1.99047      1.99048      0.00000        -0.000000     -0.000000      0.000000
     -1.99047     -0.00000     -6.07929        -0.000000     -0.000000     -0.001566
     -1.99047      0.00000    -14.10274        -0.000000     -0.000000     -0.002181
     -0.00000      0.00000    -27.50000         0.000000      0.000000      0.002550
     -0.00000      1.99048    -29.62802         0.000000      0.000000      0.001330
     -0.00000      1.99048    -33.52012         0.000000      0.000000      0.001566
     -0.00000      0.00000    -35.56223         0.000000     -0.000000      0.001716
     -1.99047      0.00000     -9.97138        -0.000000     -0.000000     -0.001330
     -1.99047      1.99048     -4.03717        -0.000000      0.000000     -0.001716
     -1.99047      1.99048    -12.09941        -0.000000     -0.000000     -0.002550
     -0.00000      1.99048    -25.49667         0.000000     -0.000000      0.002181
     -1.99047      0.00000    -37.65485        -0.000000      0.000000     -0.000959
      0.00000      0.00000      0.00000        -0.000000     -0.000000      0.000000
     -0.00000      1.99048     -6.07373        -0.000000      0.000000     -0.001743
     -0.00000      1.99048    -14.11045        -0.000000      0.000000     -0.002336
     -1.99047      1.99048    -27.53647         0.000000      0.000000      0.002286
     -1.99047     -0.00000    -29.62208         0.000000      0.000000      0.002426
     -1.99047     -0.00000    -33.52567         0.000000     -0.000000      0.001743
     -1.99047      1.99048    -35.56246         0.000000     -0.000000      0.001612
     -0.00000      1.99048     -1.94455         0.000000     -0.000000      0.000959
     -0.00000      1.99048     -9.97732        -0.000000      0.000000     -0.002426
     -0.00000      0.00000     -4.03695        -0.000000      0.000000     -0.001612
     -0.00000      0.00000    -12.06294        -0.000000      0.000000     -0.002286
     -1.99047      0.00000    -25.48896         0.000000     -0.000000      0.002336
     -0.00000      0.00000    -31.56067        -0.000000     -0.000000     -0.000027
     -0.00000      1.99048    -37.59307         0.000000     -0.000000      0.000140
     -1.99047      1.99048     -8.03874         0.000000     -0.000000      0.000027
     -1.99047     -0.00000     -2.00634        -0.000000      0.000000     -0.000140
     -1.99047      1.99048    -31.56484         0.000000      0.000000      0.000487
     -0.00000      0.00000     -8.03457        -0.000000     -0.000000     -0.000487
     -0.00000     -0.00000    -16.01566        -0.000000     -0.000000     -0.001909
     -1.99047      1.99048    -23.58375         0.000000      0.000000      0.001909
     -1.99047      1.99048    -17.83799        -0.000000     -0.000000     -0.000624
     -0.00000      0.00000    -21.76142         0.000000      0.000000      0.000624
 -----------------------------------------------------------------------------------
    total drift:                               -0.000000     -0.000000     -0.000000
```

At a misfit of +2.0% the points were:

```
point 1
DAV:  40    -0.482119427729E+03   -0.11013E-05   -0.10994E-05 21510   0.479E-03
   1 F= -.48211943E+03 E0= -.48211943E+03  d E =0.000000E+00
  in kB     -21.34913   -21.12332    -8.41509     0.00000     0.00000     0.00000
  largest force 108.8 meV/Å
point 2
DAV:  17    -0.482131048103E+03   -0.33597E-06   -0.67790E-06 22170   0.178E-02
   1 F= -.48213105E+03 E0= -.48213105E+03  d E =0.000000E+00
  in kB     -21.44501   -21.60036    -9.65572     0.00000     0.00000     0.00000
  largest force 95.8 meV/Å
point 3
DAV:  17    -0.482138966438E+03   -0.12310E-05   -0.84694E-06 22440   0.182E-02
   1 F= -.48213897E+03 E0= -.48213897E+03  d E =0.000000E+00
  in kB     -20.94020   -21.41967   -10.06947     0.00000     0.00000     0.00000
  largest force 56.0 meV/Å
point 4
DAV:  16    -0.482143258662E+03   -0.14528E-05   -0.85710E-06 23115   0.204E-02
   1 F= -.48214326E+03 E0= -.48214326E+03  d E =0.000000E+00
  in kB     -21.09220   -21.56255   -10.70896     0.00000     0.00000     0.00000
  largest force 27.4 meV/Å
point 5
DAV:  17    -0.482143862161E+03   -0.30485E-06   -0.79368E-06 22680   0.186E-02
   1 F= -.48214386E+03 E0= -.48214386E+03  d E =0.000000E+00
  in kB     -20.99317   -21.36645   -10.77930     0.00000     0.00000     0.00000
  largest force 9.8 meV/Å
```

The last point's cell, positions and forces are:

```
  volume of cell :      646.73
      direct lattice vectors                 reciprocal lattice vectors
    -4.143421300 -0.000000000  0.000000003    -0.241346445  0.000000000 -0.013272889
     0.000000000  4.143445200  0.000000000    -0.000000000  0.241345053 -0.013272889
     2.071710625 -2.071722600-37.670773851    -0.000000000  0.000000000 -0.026545778

 POSITION                                       TOTAL-FORCE (eV/Angst)
 -----------------------------------------------------------------------------------
     -2.07171      2.07172      0.00000        -0.000000      0.000000     -0.000000
     -2.07171      0.00000     -5.79053         0.000000     -0.000000      0.001909
     -2.07171     -0.00000    -13.32971        -0.000000     -0.000000     -0.004005
     -0.00000     -0.00000    -26.29472        -0.000000      0.000000     -0.008036
     -0.00000      2.07172    -28.28308         0.000000      0.000000      0.005906
     -0.00000      2.07172    -31.88024        -0.000000      0.000000     -0.001909
     -0.00000      0.00000    -33.79935         0.000000      0.000000      0.002335
     -2.07171      0.00000     -9.38769        -0.000000     -0.000000     -0.005906
     -2.07171      2.07172     -3.87142        -0.000000     -0.000000     -0.002335
     -2.07171      2.07172    -11.37605         0.000000     -0.000000      0.008036
     -0.00000      2.07172    -24.34107         0.000000      0.000000      0.004005
     -2.07171     -0.00000    -35.82436        -0.000000      0.000000     -0.000140
      0.00000      0.00000      0.00000        -0.000000      0.000000     -0.000000
     -0.00000      2.07172     -5.76372         0.000000     -0.000000      0.002868
     -0.00000      2.07172    -13.33119        -0.000000      0.000000     -0.002782
     -2.07171      2.07172    -26.29971        -0.000000      0.000000     -0.009837
     -2.07171     -0.00000    -28.28635         0.000000     -0.000000      0.002724
     -2.07171     -0.00000    -31.90705        -0.000000      0.000000     -0.002868
     -2.07171      2.07172    -33.79836         0.000000      0.000000      0.000781
     -0.00000      2.07172     -1.84641         0.000000     -0.000000      0.000140
     -0.00000      2.07172     -9.38443        -0.000000     -0.000000     -0.002724
     -0.00000     -0.00000     -3.87241        -0.000000      0.000000     -0.000781
     -0.00000      0.00000    -11.37106         0.000000     -0.000000      0.009837
     -2.07171      0.00000    -24.33958         0.000000      0.000000      0.002782
     -0.00000      0.00000    -30.08940         0.000000     -0.000000      0.000638
     -0.00000      2.07172    -35.74185        -0.000000     -0.000000     -0.000757
     -2.07171      2.07172     -7.58137        -0.000000      0.000000     -0.000638
     -2.07171     -0.00000     -1.92893         0.000000     -0.000000      0.000757
     -2.07171      2.07172    -30.08935         0.000000     -0.000000      0.000905
     -0.00000      0.00000     -7.58142        -0.000000      0.000000     -0.000905
     -0.00000      0.00000    -15.08205        -0.000000     -0.000000     -0.005067
     -2.07171      2.07172    -22.58873         0.000000      0.000000      0.005067
     -2.07171      2.07172    -16.82513        -0.000000      0.000000     -0.000010
     -0.00000      0.00000    -20.84564         0.000000      0.000000      0.000010
 -----------------------------------------------------------------------------------
    total drift:                               -0.000000      0.000000     -0.000000
```

The stress that the unstrained cell keeps does work on any strain, which would favour one sign. So the strain energy is the energy less V₀ σ₀:ε, where ε is the whole strain of the relaxed cell. Together, the points are:

| misfit (%) | energy (meV/atom) | strain energy (meV/atom) | from the elastic tensor (meV/atom) | mean tension in the plane (GPa) | strain along the normal (%) | space group |
| --- | --- | --- | --- | --- | --- | --- |
| -2.0 | 4.00 | 4.03 | 2.82 | -1.713 | 2.40 | Immm |
| 0.0 | 0.00 | 0.00 | 0.00 | 0.000 | 0.00 | Immm |
| 2.0 | 2.10 | 2.07 | 2.82 | 1.032 | -2.59 | Immm |

The elastic tensor gives this plane a biaxial modulus M of 60.2 GPa, an energy of M e² per volume, and a strain along the normal of -1.25 e. The strain energies depart from that as the response stops being linear.

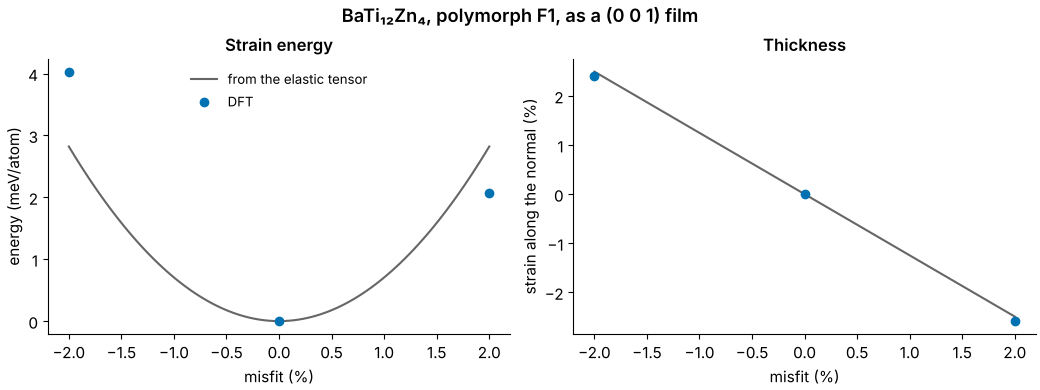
The strain energy of polymorph F1 when its (0 0 1) plane is stretched or squeezed equally in all directions (left), and its strain along the normal (right). The grey lines are what the elastic tensor predicts.

Between 1.01 and 2.99 GPa an atom of Zn moves by 0.57 Å, so the structure has rearranged, and any fits, slopes and changes of lengths use only the points before that.

Too few pressures are left for a fit.

### How far to trust it

These runs follow this polymorph alone, in its own cell and symmetry, so they would miss most transitions.
